# Raman spectra of a single crystal: Zn5SbSe4SCl3, polymorph F3

The nominal charges in Zn5SbSe4SCl3 are Zn +2, Sb +3, Se -2, S -2 and Cl -1.

## Ordering F3-1 (Pm)

It stands for 54% of the polymorph at 300 K. Its modes are its own, so what follows isn't averaged with other orderings.

The modes are from r²SCAN+rVV10, and the response to a field from r²SCAN, in our DFT code.

A single crystal shows a mode's Raman tensor entry by entry. With the laser polarised along i and the analyser along j, a line's area goes as the square of the entry ij, summed over a degenerate mode's partners, times (ν₀ − ν)⁴ (n + 1)/ν, as in a powder. So turning the crystal sorts the lines by symmetry. The tensors are those calculated for the Raman spectrum, in the Cartesian axes of the relaxed cell, and are printed in its log.

The largest area is that of the mode at 57 cm⁻¹ (A′) in the geometry xx, where the squared entry is 1.6637 Å⁴/amu. With that as 100, at 532 nm and 300 K, the areas are:

| cm⁻¹ | Symmetry | xx | yy | zz | yz | xz | xy |
| --- | --- | --- | --- | --- | --- | --- | --- |
| 28.7 | A′ | 21.2 | 0.8 | 0.1 | 9.5 | 0.0 | 0.0 |
| 31.2 | A″ | 0.0 | 0.0 | 0.0 | 0.0 | 2.6 | 32.9 |
| 48.2 | A″ | 0.0 | 0.0 | 0.0 | 0.0 | 30.6 | 32.7 |
| 53.7 | A′ | 1.5 | 0.4 | 77.8 | 0.1 | 0.0 | 0.0 |
| 55.5 | A″ | 0.0 | 0.0 | 0.0 | 0.0 | 30.3 | 11.6 |
| 57.1 | A′ | 100.0 | 6.0 | 5.9 | 3.8 | 0.0 | 0.0 |
| 62.3 | A′ | 0.4 | 0.8 | 85.1 | 17.2 | 0.0 | 0.0 |
| 63.6 | A″ | 0.0 | 0.0 | 0.0 | 0.0 | 6.8 | 9.1 |
| 70.3 | A″ | 0.0 | 0.0 | 0.0 | 0.0 | 4.1 | 4.4 |
| 74.9 | A″ | 0.0 | 0.0 | 0.0 | 0.0 | 14.1 | 6.8 |
| 77.5 | A′ | 20.3 | 0.1 | 1.3 | 0.0 | 0.0 | 0.0 |
| 81.2 | A″ | 0.0 | 0.0 | 0.0 | 0.0 | 0.5 | 1.2 |
| 84.2 | A′ | 23.7 | 0.2 | 1.2 | 0.1 | 0.0 | 0.0 |
| 85.8 | A′ | 63.4 | 11.7 | 13.5 | 0.0 | 0.0 | 0.0 |
| 104.2 | A′ | 8.0 | 0.7 | 13.3 | 1.5 | 0.0 | 0.0 |
| 109.4 | A′ | 45.8 | 4.5 | 0.6 | 0.2 | 0.0 | 0.0 |
| 123.3 | A′ | 8.8 | 6.4 | 43.8 | 0.6 | 0.0 | 0.0 |
| 151.1 | A′ | 49.9 | 0.0 | 12.4 | 1.0 | 0.0 | 0.0 |
| 166.2 | A″ | 0.0 | 0.0 | 0.0 | 0.0 | 78.5 | 86.7 |
| 178.7 | A′ | 3.2 | 2.7 | 8.4 | 0.2 | 0.0 | 0.0 |
| 186.3 | A′ | 0.6 | 0.4 | 1.2 | 1.5 | 0.0 | 0.0 |
| 195.7 | A″ | 0.0 | 0.0 | 0.0 | 0.0 | 0.1 | 1.2 |
| 199.1 | A′ | 12.4 | 5.8 | 0.5 | 0.0 | 0.0 | 0.0 |
| 208.5 | A′ | 2.8 | 1.8 | 0.0 | 0.8 | 0.0 | 0.0 |
| 213.3 | A′ | 45.6 | 4.2 | 1.7 | 15.0 | 0.0 | 0.0 |
| 216.1 | A″ | 0.0 | 0.0 | 0.0 | 0.0 | 0.0 | 0.0 |
| 220.2 | A′ | 9.3 | 0.8 | 0.0 | 0.5 | 0.0 | 0.0 |
| 228.8 | A″ | 0.0 | 0.0 | 0.0 | 0.0 | 3.0 | 3.5 |
| 233.4 | A′ | 2.6 | 2.9 | 0.3 | 1.5 | 0.0 | 0.0 |
| 235.4 | A′ | 0.1 | 1.5 | 14.6 | 0.7 | 0.0 | 0.0 |
| 241.9 | A′ | 5.9 | 43.9 | 4.0 | 0.2 | 0.0 | 0.0 |
| 242.9 | A″ | 0.0 | 0.0 | 0.0 | 0.0 | 0.7 | 0.3 |
| 250.0 | A′ | 24.3 | 34.6 | 34.8 | 0.5 | 0.0 | 0.0 |
| 258.0 | A′ | 4.3 | 2.1 | 9.9 | 0.3 | 0.0 | 0.0 |
| 276.1 | A′ | 0.3 | 0.5 | 0.1 | 0.1 | 0.0 | 0.0 |
| 284.1 | A′ | 0.7 | 0.6 | 3.7 | 0.2 | 0.0 | 0.0 |
| 295.4 | A″ | 0.0 | 0.0 | 0.0 | 0.0 | 0.3 | 0.0 |
| 305.6 | A′ | 0.0 | 0.9 | 0.1 | 0.3 | 0.0 | 0.0 |
| 333.3 | A′ | 0.1 | 0.7 | 0.0 | 0.3 | 0.0 | 0.0 |

The polar modes' values are for transverse waves, and a geometry that makes a longitudinal or an oblique wave would shift them.

The Raman tensors are static ones, which hold for a laser well below the crystal's electronic transitions. On its k-mesh, r²SCAN+rVV10 gives 1.93 eV for both the gap and the smallest direct gap. The r²SCAN run for the field gives a gap of 1.95 eV on its own mesh. HSE06 gives 2.52 eV, on the mesh of its run in a field. The laser's 2.33 eV lies within the range of these gaps, so the light may be absorbed, and the scattering may be resonant or nearly so.

These gaps are only a guide to where absorption starts, since semilocal functionals tend to make gaps too small, a k-mesh can miss the band edges, and excitons are left out. The modes' frequencies and symmetries don't depend on the laser, but the strengths are those of scattering far from resonance, and a spectrum measured with this laser may have different ones.

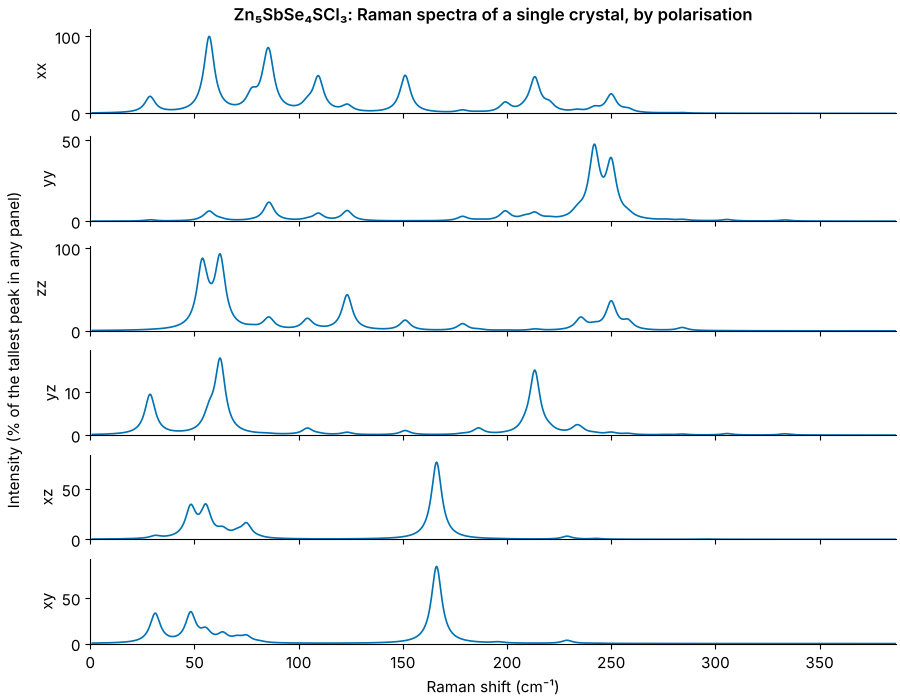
The Raman spectra of a single crystal of ordering F3-1 (Pm) at 532 nm and 300 K, with resonance left out. Each panel's two letters are the Cartesian axes along which the incoming and the scattered light are polarised, and each has its own scale. Lines are drawn 6 cm⁻¹ wide.

## Ordering F3-2 (P1)

It stands for 38% of the polymorph at 300 K. Its modes are its own, so what follows isn't averaged with other orderings.

The modes are from r²SCAN+rVV10, and the response to a field from r²SCAN, in our DFT code.

A single crystal shows a mode's Raman tensor entry by entry. With the laser polarised along i and the analyser along j, a line's area goes as the square of the entry ij, summed over a degenerate mode's partners, times (ν₀ − ν)⁴ (n + 1)/ν, as in a powder. The tensors are those calculated for the Raman spectrum, in the Cartesian axes of the relaxed cell, and are printed in its log.

The largest area is that of the mode at 166 cm⁻¹ (A) in the geometry yy, where the squared entry is 15.0261 Å⁴/amu. With that as 100, at 532 nm and 300 K, the areas are:

| cm⁻¹ | Symmetry | xx | yy | zz | yz | xz | xy |
| --- | --- | --- | --- | --- | --- | --- | --- |
| 28.6 | A | 0.6 | 14.4 | 0.0 | 4.0 | 10.8 | 8.9 |
| 31.5 | A | 42.6 | 43.4 | 0.0 | 3.4 | 1.4 | 11.2 |
| 49.4 | A | 37.1 | 37.4 | 0.0 | 36.2 | 13.6 | 9.8 |
| 51.6 | A | 0.1 | 1.4 | 48.8 | 0.3 | 1.4 | 2.1 |
| 52.7 | A | 1.4 | 0.0 | 46.9 | 1.6 | 0.5 | 0.1 |
| 54.2 | A | 0.7 | 1.9 | 61.3 | 0.0 | 0.2 | 0.2 |
| 55.2 | A | 4.0 | 4.8 | 0.0 | 19.3 | 8.1 | 1.4 |
| 57.0 | A | 1.6 | 71.0 | 7.6 | 3.1 | 5.5 | 40.4 |
| 59.5 | A | 9.7 | 2.8 | 7.2 | 8.4 | 0.1 | 3.2 |
| 60.5 | A | 3.0 | 2.3 | 4.7 | 1.2 | 6.6 | 4.5 |
| 61.2 | A | 2.8 | 5.2 | 14.7 | 0.8 | 4.3 | 0.1 |
| 63.3 | A | 0.3 | 0.4 | 60.5 | 5.0 | 9.1 | 0.0 |
| 65.6 | A | 1.3 | 2.5 | 2.6 | 2.5 | 0.0 | 0.4 |
| 68.0 | A | 0.6 | 0.2 | 0.0 | 0.2 | 0.2 | 1.1 |
| 70.2 | A | 7.3 | 5.6 | 0.1 | 5.0 | 1.3 | 1.5 |
| 71.6 | A | 0.3 | 0.4 | 2.3 | 0.1 | 1.4 | 0.7 |
| 72.4 | A | 0.9 | 4.6 | 1.5 | 0.0 | 0.0 | 1.7 |
| 73.4 | A | 0.2 | 11.0 | 4.2 | 1.1 | 0.4 | 2.0 |
| 74.0 | A | 0.9 | 4.1 | 0.3 | 1.2 | 0.5 | 0.0 |
| 74.9 | A | 7.8 | 5.3 | 0.0 | 13.1 | 5.5 | 2.5 |
| 78.1 | A | 0.6 | 6.1 | 0.4 | 0.0 | 0.0 | 1.1 |
| 79.0 | A | 2.7 | 0.0 | 0.3 | 0.4 | 0.1 | 1.4 |
| 83.2 | A | 0.0 | 0.1 | 0.9 | 0.0 | 0.0 | 0.1 |
| 84.4 | A | 0.4 | 0.1 | 1.0 | 0.0 | 0.0 | 0.7 |
| 85.9 | A | 3.0 | 4.0 | 0.7 | 0.0 | 0.2 | 0.0 |
| 86.3 | A | 37.0 | 83.4 | 17.4 | 0.0 | 0.1 | 8.2 |
| 89.8 | A | 0.0 | 0.1 | 0.0 | 0.0 | 0.0 | 0.0 |
| 95.6 | A | 0.2 | 0.0 | 0.1 | 0.0 | 0.0 | 0.0 |
| 99.6 | A | 0.5 | 1.1 | 0.0 | 0.0 | 0.0 | 0.2 |
| 101.8 | A | 0.3 | 1.1 | 0.1 | 0.0 | 0.0 | 0.2 |
| 104.2 | A | 0.1 | 2.7 | 21.0 | 0.8 | 2.1 | 3.5 |
| 109.7 | A | 11.8 | 36.2 | 1.6 | 0.1 | 0.2 | 6.5 |
| 110.3 | A | 2.7 | 9.5 | 0.0 | 0.0 | 0.0 | 1.5 |
| 112.0 | A | 0.0 | 0.0 | 0.5 | 0.0 | 0.0 | 0.0 |
| 123.1 | A | 9.9 | 11.1 | 64.0 | 0.3 | 0.8 | 0.1 |
| 128.9 | A | 0.0 | 0.0 | 0.3 | 0.0 | 0.0 | 0.0 |
| 152.5 | A | 3.9 | 35.9 | 22.7 | 0.5 | 1.4 | 15.5 |
| 163.7 | A | 5.2 | 4.7 | 0.0 | 3.7 | 1.3 | 1.3 |
| 166.5 | A | 98.5 | 100.0 | 0.0 | 82.9 | 30.8 | 26.3 |
| 168.3 | A | 0.1 | 0.0 | 0.0 | 0.2 | 0.0 | 0.1 |
| 178.9 | A | 2.5 | 4.6 | 11.1 | 0.0 | 0.1 | 0.3 |
| 182.8 | A | 0.3 | 0.1 | 2.0 | 0.0 | 0.1 | 0.1 |
| 185.3 | A | 0.0 | 0.6 | 1.7 | 0.6 | 1.7 | 0.6 |
| 189.0 | A | 0.2 | 0.9 | 1.6 | 0.0 | 0.0 | 0.0 |
| 191.5 | A | 0.5 | 0.0 | 0.1 | 0.2 | 0.1 | 0.1 |
| 194.8 | A | 1.3 | 2.0 | 0.0 | 0.2 | 0.0 | 0.5 |
| 197.7 | A | 1.2 | 1.0 | 0.0 | 0.1 | 0.1 | 0.0 |
| 199.7 | A | 17.9 | 25.0 | 0.2 | 0.0 | 0.0 | 0.7 |
| 204.3 | A | 0.2 | 0.1 | 0.0 | 0.1 | 0.0 | 0.0 |
| 210.2 | A | 3.8 | 4.8 | 1.0 | 0.6 | 1.5 | 0.1 |
| 212.7 | A | 15.7 | 43.0 | 1.4 | 3.6 | 9.6 | 6.0 |
| 215.1 | A | 0.0 | 0.8 | 0.0 | 0.2 | 0.5 | 0.1 |
| 215.7 | A | 0.1 | 0.3 | 0.0 | 0.7 | 2.5 | 0.2 |
| 216.5 | A | 0.9 | 0.9 | 0.5 | 1.8 | 5.1 | 0.0 |
| 217.8 | A | 0.3 | 0.0 | 0.1 | 0.2 | 0.1 | 0.1 |
| 219.3 | A | 1.0 | 1.8 | 0.1 | 0.0 | 0.0 | 0.0 |
| 223.9 | A | 0.6 | 0.3 | 1.3 | 0.0 | 0.1 | 0.1 |
| 227.0 | A | 0.4 | 0.3 | 12.2 | 0.0 | 0.0 | 0.0 |
| 228.8 | A | 4.4 | 3.0 | 0.1 | 3.1 | 1.0 | 1.2 |
| 231.7 | A | 0.3 | 0.0 | 0.4 | 0.5 | 2.1 | 0.0 |
| 233.3 | A | 0.5 | 0.1 | 7.2 | 0.2 | 0.3 | 0.8 |
| 235.4 | A | 1.9 | 1.8 | 2.1 | 0.0 | 0.0 | 0.0 |
| 235.7 | A | 0.4 | 1.8 | 1.2 | 0.1 | 0.0 | 0.0 |
| 239.7 | A | 1.3 | 2.0 | 0.4 | 0.1 | 0.1 | 0.0 |
| 241.1 | A | 41.8 | 18.2 | 4.8 | 0.1 | 0.2 | 4.7 |
| 242.5 | A | 6.2 | 1.7 | 1.6 | 0.1 | 0.0 | 0.4 |
| 245.4 | A | 0.0 | 0.9 | 0.2 | 0.8 | 0.3 | 0.1 |
| 247.5 | A | 0.1 | 0.0 | 0.0 | 0.2 | 0.1 | 0.0 |
| 250.3 | A | 46.4 | 40.6 | 56.3 | 0.2 | 0.5 | 0.2 |
| 261.7 | A | 2.4 | 2.6 | 8.3 | 0.1 | 0.4 | 0.0 |
| 264.5 | A | 0.2 | 0.6 | 0.7 | 0.0 | 0.0 | 0.0 |
| 271.4 | A | 0.0 | 0.0 | 0.2 | 0.0 | 0.0 | 0.0 |
| 274.2 | A | 0.0 | 0.4 | 1.3 | 0.0 | 0.0 | 0.1 |
| 282.3 | A | 0.6 | 0.1 | 1.3 | 0.1 | 0.4 | 0.2 |
| 286.1 | A | 0.3 | 0.2 | 0.5 | 0.0 | 0.0 | 0.1 |
| 294.1 | A | 0.1 | 0.0 | 0.0 | 0.0 | 0.0 | 0.2 |
| 301.4 | A | 0.0 | 1.3 | 2.7 | 0.0 | 0.0 | 0.4 |
| 304.5 | A | 0.4 | 0.1 | 1.7 | 0.0 | 0.0 | 0.1 |
| 307.4 | A | 0.1 | 0.0 | 0.0 | 0.3 | 0.0 | 0.0 |
| 310.8 | A | 0.2 | 0.1 | 0.2 | 0.0 | 0.2 | 0.0 |
| 327.9 | A | 0.2 | 0.3 | 0.0 | 0.1 | 0.2 | 0.0 |

The polar modes' values are for transverse waves, and a geometry that makes a longitudinal or an oblique wave would shift them.

The Raman tensors are static ones, which hold for a laser well below the crystal's electronic transitions. On its k-mesh, r²SCAN+rVV10 gives 1.93 eV for both the gap and the smallest direct gap. The r²SCAN run for the field gives a gap of 1.96 eV on its own mesh. The laser's 2.33 eV is above every gap calculated here, so the crystal is likely to absorb the light and scatter it resonantly.

These gaps are only a guide to where absorption starts, since semilocal functionals tend to make gaps too small, a k-mesh can miss the band edges, and excitons are left out. The modes' frequencies and symmetries don't depend on the laser, but the strengths are those of scattering far from resonance, and a spectrum measured with this laser may have different ones.

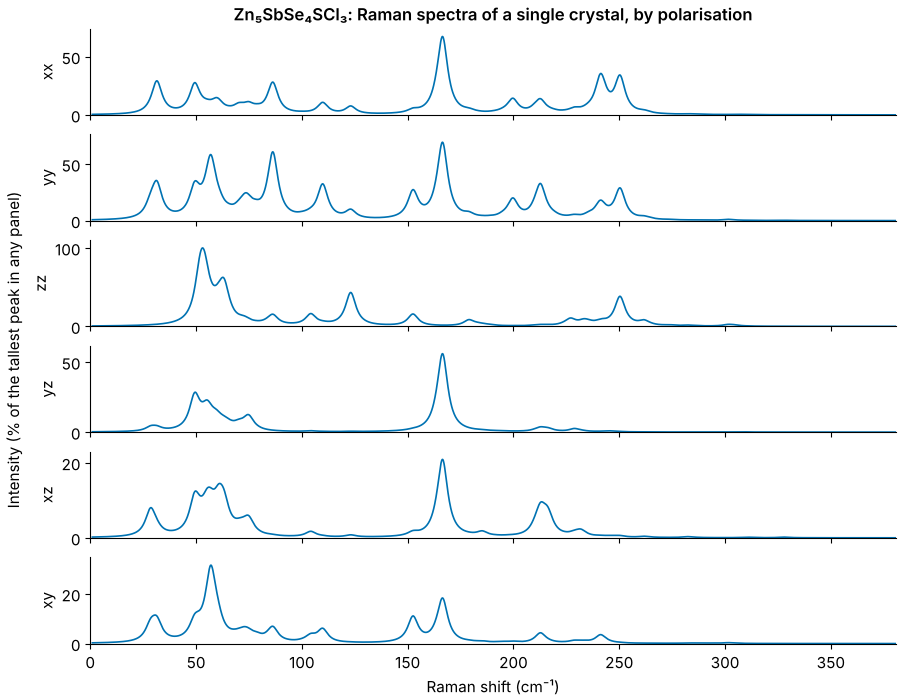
The Raman spectra of a single crystal of ordering F3-2 (P1) at 532 nm and 300 K, with resonance left out. Each panel's two letters are the Cartesian axes along which the incoming and the scattered light are polarised, and each has its own scale. Lines are drawn 6 cm⁻¹ wide.
